# The orderings of Ga3CoCl6 on framework F1

The nominal charges in Ga3CoCl6 are Ga +1, Co +3 and Cl -1. This lists ways in which its elements can be arranged on one framework, each relaxed, atoms and cell together. These energies come from a learned interatomic potential, not from DFT, and are for static structures at zero pressure.

Framework F1 was taken from state S4. In its cell of 40 atoms, Co and Ga share sites, which gives 1820 arrangements. With the shared sites taken as alike it has space group P1, and 1 symmetry operations map the cell on itself. Symmetry leaves 1820 distinct ones, and all were relaxed. In 1245 the atoms left the framework as they relaxed.

The mean cell, in Å and degrees: a 7.615, b 9.857, c 14.917, α 103.1, β 93.6, γ 106.3
Its other atoms, in fractional coordinates:
Cl 0.861 0.255 0.217
Cl 0.033 0.763 0.111
Cl 0.653 0.167 0.905
Cl 0.380 0.911 0.986
Cl 0.176 0.135 0.855
Cl 0.527 0.544 0.933
Cl 0.931 0.742 0.835
Cl 0.508 0.762 0.149
Cl 0.944 0.021 0.019
Cl 0.704 0.391 0.745
Cl 0.459 0.370 0.095
Cl 0.223 0.578 0.285
Cl 0.004 0.922 0.640
Cl 0.666 0.779 0.459
Cl 0.390 0.091 0.233
Cl 0.159 0.878 0.431
Cl 0.230 0.206 0.558
Cl 0.431 0.396 0.400
Cl 0.880 0.054 0.364
Cl 0.344 0.845 0.750
Cl 0.770 0.128 0.586
Cl 0.800 0.598 0.268
Cl 0.506 0.578 0.615
Cl 0.147 0.440 0.757
The shared sites:
1 0.951 0.001 0.505
2 0.963 0.474 0.174
3 0.318 0.891 0.132
4 0.324 0.527 0.041
5 0.964 0.225 0.977
6 0.957 0.487 0.862
7 0.682 0.408 0.997
8 0.009 0.482 0.020
9 0.175 0.927 0.875
10 0.084 0.717 0.624
11 0.029 0.631 0.393
12 0.240 0.424 0.516
13 0.898 0.379 0.626
14 0.850 0.281 0.374
15 0.693 0.566 0.496
16 0.963 0.495 0.504

Each line gives the elements on the shared sites in that order, the space group before relaxing if it isn't P1, the number of arrangements that symmetry makes the same as this one, the relaxed volume in Å³/atom, and the energy in meV per atom above the lowest state of Ga3CoCl6 that the search found. These are the 100 lowest of the 1820, in no order.

Ga Ga Ga Co Ga Ga Ga Co Ga Co Ga Ga Ga Ga Ga Co, ×1, 24.95, +71.2
Ga Ga Ga Ga Co Ga Co Co Ga Ga Ga Ga Ga Ga Ga Co, ×1, 25.25, +62.6
Ga Ga Ga Ga Ga Ga Ga Co Co Ga Ga Ga Co Ga Ga Co, ×1, 26.20, +37.6, left the framework
Ga Co Ga Ga Ga Ga Ga Co Co Ga Ga Ga Ga Ga Ga Co, ×1, 25.22, +41.9
Ga Ga Ga Ga Ga Ga Ga Co Co Ga Co Ga Ga Co Ga Ga, ×1, 26.38, +72.6
Ga Ga Co Ga Ga Ga Co Co Ga Ga Ga Ga Ga Ga Ga Co, ×1, 24.43, +52.6
Co Ga Ga Co Ga Ga Ga Co Ga Ga Ga Ga Ga Ga Ga Co, ×1, 24.92, +33.2
Co Ga Ga Ga Ga Co Ga Co Ga Ga Ga Ga Ga Ga Ga Co, ×1, 25.67, +45.7
Ga Ga Ga Ga Ga Ga Ga Co Co Co Ga Ga Ga Ga Ga Co, ×1, 25.25, +44.2
Co Ga Ga Ga Ga Ga Ga Co Ga Ga Co Ga Ga Ga Ga Co, ×1, 26.09, +43.3
Co Ga Ga Ga Ga Ga Ga Co Co Ga Ga Ga Ga Ga Ga Co, ×1, 25.03, +2.5
Ga Ga Co Ga Ga Co Ga Co Ga Ga Ga Ga Ga Ga Ga Co, ×1, 24.21, +50.1
Co Ga Co Ga Ga Ga Ga Co Ga Ga Ga Ga Ga Ga Co Ga, ×1, 25.38, +66.5
Ga Ga Ga Ga Co Co Ga Co Ga Ga Ga Ga Ga Ga Ga Co, ×1, 25.76, +69.7, left the framework
Ga Ga Co Ga Ga Ga Ga Co Ga Ga Co Ga Ga Ga Ga Co, ×1, 25.50, +60.4
Ga Ga Ga Ga Co Ga Ga Co Co Ga Ga Ga Ga Ga Ga Co, ×1, 25.11, +34.5
Ga Ga Ga Ga Co Ga Ga Co Ga Ga Co Ga Ga Ga Ga Co, ×1, 25.63, +67.7
Ga Ga Co Ga Ga Ga Ga Co Co Ga Ga Ga Ga Ga Ga Co, ×1, 24.43, +13.5, left the framework
Ga Ga Ga Ga Ga Ga Co Co Ga Co Ga Ga Ga Ga Ga Co, ×1, 25.37, +73.5
Ga Ga Ga Co Co Ga Ga Co Ga Ga Ga Ga Ga Ga Ga Co, ×1, 25.45, +72.5, left the framework
Ga Ga Co Co Ga Ga Ga Co Ga Ga Ga Ga Ga Ga Ga Co, ×1, 24.25, +40.1
Co Ga Ga Ga Ga Ga Co Co Ga Ga Ga Ga Ga Ga Ga Co, ×1, 25.30, +33.0
Ga Ga Ga Ga Co Ga Ga Co Ga Co Ga Ga Ga Ga Ga Co, ×1, 25.46, +72.4
Ga Ga Co Ga Ga Ga Ga Co Co Ga Ga Ga Ga Ga Co Ga, ×1, 25.93, +68.9, left the framework
Ga Ga Co Ga Ga Ga Ga Co Ga Co Ga Ga Ga Ga Ga Co, ×1, 24.83, +54.7
Co Ga Ga Ga Co Ga Ga Co Ga Ga Ga Ga Ga Ga Ga Co, ×1, 25.47, +27.7
Co Ga Co Ga Ga Ga Ga Co Ga Ga Ga Ga Ga Ga Ga Co, ×1, 25.30, +20.3
Co Ga Ga Ga Ga Ga Ga Co Co Ga Ga Co Ga Ga Ga Ga, ×1, 25.85, +59.2
Ga Co Co Ga Ga Ga Ga Co Ga Ga Ga Ga Ga Ga Ga Co, ×1, 25.37, +60.7
Ga Ga Co Ga Ga Ga Ga Co Ga Ga Ga Ga Co Ga Ga Co, ×1, 25.42, +62.4
Ga Ga Co Ga Ga Ga Ga Co Co Ga Ga Ga Ga Co Ga Ga, ×1, 26.13, +72.1, left the framework
Ga Co Ga Ga Co Ga Ga Co Ga Ga Ga Ga Ga Ga Ga Co, ×1, 25.52, +66.3, left the framework
Ga Ga Ga Ga Ga Ga Co Co Co Ga Ga Ga Ga Ga Ga Co, ×1, 25.07, +36.0
Ga Ga Ga Ga Co Ga Ga Co Ga Ga Ga Ga Co Ga Ga Co, ×1, 25.62, +69.3
Co Ga Ga Ga Ga Ga Ga Co Co Ga Ga Ga Ga Co Ga Ga, ×1, 26.14, +65.4
Ga Ga Ga Co Ga Ga Ga Co Ga Ga Co Ga Ga Ga Ga Co, ×1, 25.20, +72.6
Co Ga Ga Ga Ga Ga Ga Co Ga Ga Ga Ga Co Ga Ga Co, ×1, 25.59, +47.9
Co Co Ga Ga Ga Ga Ga Co Ga Ga Ga Ga Ga Ga Ga Co, ×1, 25.70, +40.4
Ga Ga Ga Co Ga Ga Ga Co Co Ga Ga Ga Ga Ga Ga Co, ×1, 25.21, +45.9
Co Ga Ga Ga Ga Ga Ga Co Co Ga Ga Ga Ga Ga Co Ga, ×1, 25.47, +59.2, left the framework
Ga Ga Ga Ga Ga Co Ga Co Co Ga Ga Ga Ga Ga Ga Co, ×1, 25.40, +45.1, left the framework
Co Ga Ga Ga Ga Ga Ga Co Ga Co Ga Ga Ga Ga Ga Co, ×1, 25.53, +45.4
Ga Ga Co Ga Co Ga Ga Co Ga Ga Ga Ga Ga Ga Ga Co, ×1, 24.58, +36.9, left the framework
Ga Ga Ga Ga Ga Ga Ga Co Co Ga Co Ga Ga Ga Ga Co, ×1, 25.20, +42.7
Co Ga Co Ga Ga Ga Ga Co Ga Ga Ga Ga Co Ga Ga Ga, ×1, 25.27, +73.0
Ga Ga Co Ga Co Ga Co Ga Ga Ga Ga Ga Ga Ga Ga Co, ×1, 24.82, +68.2, left the framework
Ga Co Co Ga Ga Ga Ga Ga Co Ga Ga Ga Ga Ga Ga Co, ×1, 24.39, +53.6
Co Ga Ga Co Co Ga Ga Ga Ga Ga Ga Ga Ga Ga Ga Co, ×1, 26.94, +52.4, left the framework
Ga Co Ga Ga Co Ga Ga Ga Co Ga Ga Ga Ga Ga Ga Co, ×1, 24.81, +71.2, left the framework
Co Ga Co Co Ga Ga Ga Ga Ga Ga Ga Ga Ga Ga Ga Co, ×1, 25.63, +46.2, left the framework
Ga Ga Ga Ga Ga Co Co Ga Co Ga Ga Ga Ga Ga Ga Co, ×1, 24.49, +64.0, left the framework
Ga Ga Ga Ga Ga Ga Ga Co Co Ga Ga Co Ga Ga Ga Co, ×1, 25.29, +41.3
Ga Ga Ga Ga Ga Ga Co Co Ga Ga Ga Ga Ga Co Ga Co, ×1, 25.55, +73.5
Co Ga Ga Ga Co Ga Ga Ga Co Ga Ga Ga Ga Ga Ga Co, ×1, 25.09, +56.8, left the framework
Co Co Ga Ga Ga Ga Co Ga Ga Ga Ga Ga Ga Ga Ga Co, ×1, 25.70, +70.0
Co Ga Co Ga Ga Ga Ga Ga Co Ga Ga Ga Ga Ga Ga Co, ×1, 24.50, +55.9, left the framework
Co Ga Co Ga Ga Co Ga Ga Ga Ga Ga Ga Ga Ga Ga Co, ×1, 25.20, +58.2, left the framework
Ga Ga Ga Co Ga Ga Ga Co Ga Ga Ga Co Ga Ga Ga Co, ×1, 25.31, +73.1
Co Ga Co Ga Ga Ga Ga Co Ga Co Ga Ga Ga Ga Ga Ga, ×1, 25.43, +70.6
Co Ga Ga Ga Co Co Ga Ga Ga Ga Ga Ga Ga Ga Ga Co, ×1, 26.20, +70.8, left the framework
Ga Ga Ga Co Ga Ga Ga Co Ga Ga Ga Ga Ga Co Ga Co, ×1, 25.21, +72.6
Co Co Ga Co Ga Ga Ga Ga Ga Ga Ga Ga Ga Ga Ga Co, ×1, 25.86, +72.7
Ga Ga Co Ga Co Ga Ga Ga Co Ga Ga Ga Ga Ga Ga Co, ×1, 25.85, +54.6, left the framework
Co Ga Ga Ga Ga Ga Ga Co Co Ga Co Ga Ga Ga Ga Ga, ×1, 25.66, +64.2
Ga Co Ga Ga Ga Ga Ga Ga Co Ga Ga Ga Co Ga Ga Co, ×1, 27.01, +72.9
Ga Ga Ga Ga Ga Ga Ga Co Co Ga Ga Ga Ga Ga Co Co, ×1, 25.27, +43.8
Ga Ga Co Ga Co Co Ga Ga Ga Ga Ga Ga Ga Ga Ga Co, ×1, 24.81, +61.5, left the framework
Ga Ga Co Co Co Ga Ga Ga Ga Ga Ga Ga Ga Ga Ga Co, ×1, 26.12, +71.0, left the framework
Co Co Ga Ga Ga Ga Ga Ga Co Ga Ga Ga Ga Ga Ga Co, ×1, 25.61, +44.8
Ga Ga Ga Ga Ga Ga Ga Co Co Ga Ga Ga Ga Co Ga Co, ×1, 25.29, +41.7
Co Ga Ga Ga Co Ga Co Ga Ga Ga Ga Ga Ga Ga Ga Co, ×1, 26.07, +57.8, left the framework
Co Ga Co Ga Ga Ga Co Ga Ga Ga Ga Ga Ga Ga Ga Co, ×1, 24.98, +38.8, left the framework
Ga Co Ga Co Ga Ga Ga Ga Co Ga Ga Ga Ga Ga Ga Co, ×1, 24.70, +69.7
Co Ga Co Ga Co Ga Ga Ga Ga Ga Ga Ga Ga Ga Ga Co, ×1, 27.41, +45.1, left the framework
Ga Ga Co Co Ga Ga Co Ga Ga Ga Ga Ga Ga Ga Ga Co, ×1, 25.02, +69.1, left the framework
Co Ga Ga Ga Ga Co Ga Ga Co Ga Ga Ga Ga Ga Ga Co, ×1, 25.89, +52.5
Co Ga Ga Ga Ga Ga Ga Co Ga Ga Ga Ga Ga Ga Co Co, ×1, 26.15, +46.7
Co Ga Ga Ga Ga Ga Ga Co Co Co Ga Ga Ga Ga Ga Ga, ×1, 25.69, +66.0
Co Ga Ga Ga Ga Ga Ga Co Co Ga Ga Ga Co Ga Ga Ga, ×1, 25.48, +68.1
Co Ga Ga Ga Ga Ga Ga Co Ga Ga Ga Ga Ga Co Ga Co, ×1, 25.76, +45.7
Ga Ga Ga Ga Co Ga Co Ga Co Ga Ga Ga Ga Ga Ga Co, ×1, 25.81, +66.2, left the framework
Co Ga Ga Co Ga Ga Ga Ga Co Ga Ga Ga Ga Ga Ga Co, ×1, 25.51, +38.6, left the framework
Ga Co Co Ga Co Ga Ga Ga Ga Ga Ga Ga Ga Ga Ga Co, ×1, 24.69, +69.0, left the framework
Ga Ga Co Ga Ga Ga Co Ga Co Ga Ga Ga Ga Ga Ga Co, ×1, 24.75, +51.4
Ga Ga Co Ga Ga Co Co Ga Ga Ga Ga Ga Ga Ga Ga Co, ×1, 25.01, +61.0, left the framework
Co Ga Ga Co Ga Co Ga Ga Ga Ga Ga Ga Ga Ga Ga Co, ×1, 26.08, +73.5
Ga Ga Ga Ga Co Ga Ga Co Ga Ga Ga Co Ga Ga Ga Co, ×1, 25.67, +67.0
Ga Ga Co Ga Ga Ga Ga Co Ga Ga Ga Co Ga Ga Ga Co, ×1, 25.61, +60.2
Ga Ga Co Ga Ga Ga Ga Co Ga Ga Ga Ga Ga Co Ga Co, ×1, 25.57, +59.9
Co Co Co Ga Ga Ga Ga Ga Ga Ga Ga Ga Ga Ga Ga Co, ×1, 25.21, +57.2
Ga Ga Ga Co Co Ga Ga Ga Co Ga Ga Ga Ga Ga Ga Co, ×1, 25.67, +70.3, left the framework
Ga Ga Ga Ga Co Ga Ga Co Ga Ga Ga Ga Ga Co Ga Co, ×1, 25.64, +67.5
Co Ga Ga Ga Ga Ga Co Ga Co Ga Ga Ga Ga Ga Ga Co, ×1, 25.43, +38.0
Co Co Ga Ga Co Ga Ga Ga Ga Ga Ga Ga Ga Ga Ga Co, ×1, 25.67, +71.9
Ga Ga Co Co Ga Ga Ga Ga Co Ga Ga Ga Ga Ga Ga Co, ×1, 24.65, +58.2, left the framework
Co Ga Ga Ga Ga Co Co Ga Ga Ga Ga Ga Ga Ga Ga Co, ×1, 25.72, +64.2
Co Ga Ga Ga Ga Ga Ga Co Ga Ga Ga Co Ga Ga Ga Co, ×1, 25.76, +47.0
Ga Ga Co Ga Ga Ga Ga Co Ga Ga Ga Ga Ga Ga Co Co, ×1, 25.59, +62.3
Ga Ga Co Ga Ga Co Ga Ga Co Ga Ga Ga Ga Ga Ga Co, ×1, 24.68, +45.7, left the framework
Ga Ga Ga Ga Co Ga Ga Co Ga Ga Ga Ga Ga Ga Co Co, ×1, 25.73, +69.3

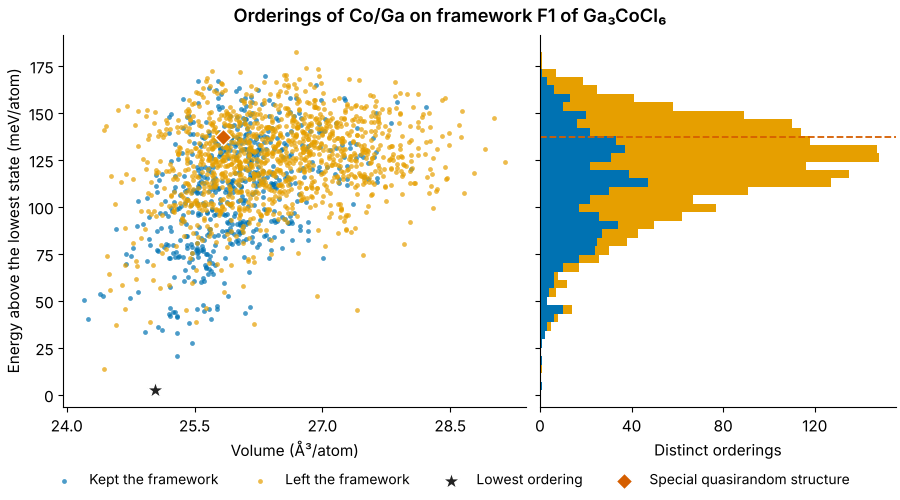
The 1,820 distinct orderings of Co/Ga in the 40-atom cell of framework F1 lie from +2.5 to +182.6 meV/atom once relaxed. The special quasirandom structure lies at +137.2. The mean over all arrangements is +119.4. In 1,245 the atoms left the framework.
